# Local structure and the atoms' vibrations: AlAsXeO5, polymorph S16

The nominal charges in AlAsXeO5 are Al +3, As +5, Xe +2 and O -2.

The phonons here are calculated in the learned interatomic potential that was used for the structure search.

Total scattering and X-ray absorption fine structure see distances between atoms, blurred by vibration. Neighbours tend to move together, so the blur is less than their separate motions would give. For two atoms joined by the unit vector d, the mean square relative displacement is σ² = d·U₁·d + d·U₂·d − 2⟨(d·u₁)(d·u₂)⟩, where U is an atom's own mean square displacement and the last term is summed over all the phonons with their phases.

## Polymorph S16

The phonons are the learned potential's, from a supercell of 2176 atoms and a mesh of 12×8×2 wave vectors. Distances are those of its static structure, with no thermal expansion.

### Near contacts

Each row is a set of contacts that symmetry makes equal, in the first shell of its two elements. Two elements are listed if their shortest distance is within 1.25 times the larger of their nearest-neighbour distances. A shell ends at the widest gap in their distances that begins within 1.35 times the shortest. σ² is in Å². The last column is the share of the two atoms' separate motion at 300 K that their moving together removes.

| Pair | Length (Å) | In the primitive cell | σ² at 20 K | σ² at 100 K | σ² at 200 K | σ² at 300 K | σ² at 450 K | σ² at 600 K | Correlation |
| --- | --- | --- | --- | --- | --- | --- | --- | --- | --- |
| O–O | 1.208 | 1 | 0.0013 | 0.0013 | 0.0013 | 0.0013 | 0.0014 | 0.0014 | 99% |
| O–O | 1.208 | 1 | 0.0013 | 0.0013 | 0.0013 | 0.0013 | 0.0014 | 0.0014 | 99% |
| O–O | 1.208 | 1 | 0.0013 | 0.0013 | 0.0013 | 0.0013 | 0.0014 | 0.0014 | 99% |
| O–O | 1.208 | 1 | 0.0013 | 0.0013 | 0.0013 | 0.0013 | 0.0014 | 0.0014 | 99% |
| Al–O | 1.731 | 1 | 0.0020 | 0.0020 | 0.0021 | 0.0023 | 0.0027 | 0.0031 | 91% |
| Al–O | 1.731 | 1 | 0.0020 | 0.0020 | 0.0021 | 0.0023 | 0.0027 | 0.0031 | 91% |
| Al–O | 1.731 | 1 | 0.0020 | 0.0020 | 0.0021 | 0.0023 | 0.0027 | 0.0031 | 91% |
| Al–O | 1.731 | 1 | 0.0020 | 0.0020 | 0.0021 | 0.0023 | 0.0027 | 0.0031 | 91% |
| Al–O | 1.732 | 1 | 0.0020 | 0.0021 | 0.0021 | 0.0023 | 0.0027 | 0.0032 | 91% |
| Al–O | 1.732 | 1 | 0.0020 | 0.0021 | 0.0021 | 0.0023 | 0.0027 | 0.0032 | 91% |
| Al–O | 1.732 | 1 | 0.0020 | 0.0021 | 0.0021 | 0.0023 | 0.0027 | 0.0032 | 91% |
| Al–O | 1.732 | 1 | 0.0020 | 0.0021 | 0.0021 | 0.0023 | 0.0027 | 0.0032 | 91% |
| Al–O | 1.739 | 2 | 0.0021 | 0.0021 | 0.0022 | 0.0024 | 0.0028 | 0.0032 | 86% |
| Al–O | 1.739 | 1 | 0.0021 | 0.0021 | 0.0022 | 0.0024 | 0.0028 | 0.0032 | 86% |
| Al–O | 1.739 | 2 | 0.0021 | 0.0021 | 0.0022 | 0.0024 | 0.0028 | 0.0032 | 86% |
| Al–O | 1.739 | 1 | 0.0021 | 0.0021 | 0.0022 | 0.0024 | 0.0028 | 0.0032 | 86% |
| Al–O | 1.739 | 2 | 0.0021 | 0.0021 | 0.0022 | 0.0024 | 0.0028 | 0.0032 | 86% |
| Al–O | 1.739 | 1 | 0.0021 | 0.0021 | 0.0022 | 0.0024 | 0.0028 | 0.0032 | 86% |
| Al–O | 1.739 | 2 | 0.0021 | 0.0021 | 0.0022 | 0.0024 | 0.0028 | 0.0032 | 86% |
| Al–O | 1.739 | 1 | 0.0021 | 0.0021 | 0.0022 | 0.0024 | 0.0028 | 0.0032 | 86% |
| Al–O | 1.739 | 2 | 0.0021 | 0.0021 | 0.0022 | 0.0024 | 0.0028 | 0.0032 | 86% |
| Al–O | 1.739 | 1 | 0.0021 | 0.0021 | 0.0022 | 0.0024 | 0.0028 | 0.0032 | 86% |
| Al–O | 1.739 | 2 | 0.0021 | 0.0021 | 0.0022 | 0.0024 | 0.0028 | 0.0032 | 86% |
| Al–O | 1.739 | 1 | 0.0021 | 0.0021 | 0.0022 | 0.0024 | 0.0028 | 0.0032 | 86% |
| Al–O | 1.739 | 2 | 0.0021 | 0.0021 | 0.0022 | 0.0024 | 0.0028 | 0.0032 | 86% |
| Al–O | 1.739 | 1 | 0.0021 | 0.0021 | 0.0022 | 0.0024 | 0.0028 | 0.0032 | 86% |
| Al–O | 1.739 | 2 | 0.0021 | 0.0021 | 0.0022 | 0.0024 | 0.0028 | 0.0032 | 86% |
| Al–O | 1.739 | 1 | 0.0021 | 0.0021 | 0.0022 | 0.0024 | 0.0028 | 0.0032 | 86% |
| As–O | 1.658 | 2 | 0.0014 | 0.0014 | 0.0014 | 0.0015 | 0.0016 | 0.0018 | 91% |
| As–O | 1.658 | 1 | 0.0014 | 0.0014 | 0.0014 | 0.0015 | 0.0016 | 0.0018 | 91% |
| As–O | 1.658 | 2 | 0.0014 | 0.0014 | 0.0014 | 0.0015 | 0.0016 | 0.0018 | 91% |
| As–O | 1.658 | 1 | 0.0014 | 0.0014 | 0.0014 | 0.0015 | 0.0016 | 0.0018 | 91% |
| As–O | 1.658 | 2 | 0.0014 | 0.0014 | 0.0014 | 0.0015 | 0.0016 | 0.0018 | 91% |
| As–O | 1.658 | 1 | 0.0014 | 0.0014 | 0.0014 | 0.0015 | 0.0016 | 0.0018 | 91% |
| As–O | 1.658 | 2 | 0.0014 | 0.0014 | 0.0014 | 0.0015 | 0.0016 | 0.0018 | 91% |
| As–O | 1.658 | 1 | 0.0014 | 0.0014 | 0.0014 | 0.0015 | 0.0016 | 0.0018 | 91% |
| As–O | 1.658 | 2 | 0.0014 | 0.0014 | 0.0014 | 0.0015 | 0.0016 | 0.0018 | 91% |
| As–O | 1.658 | 1 | 0.0014 | 0.0014 | 0.0014 | 0.0015 | 0.0016 | 0.0018 | 91% |
| As–O | 1.658 | 2 | 0.0014 | 0.0014 | 0.0014 | 0.0015 | 0.0016 | 0.0018 | 91% |
| As–O | 1.658 | 1 | 0.0014 | 0.0014 | 0.0014 | 0.0015 | 0.0016 | 0.0018 | 91% |
| As–O | 1.658 | 2 | 0.0014 | 0.0014 | 0.0014 | 0.0015 | 0.0016 | 0.0018 | 91% |
| As–O | 1.658 | 1 | 0.0014 | 0.0014 | 0.0014 | 0.0015 | 0.0016 | 0.0018 | 91% |
| As–O | 1.658 | 2 | 0.0014 | 0.0014 | 0.0014 | 0.0015 | 0.0016 | 0.0018 | 91% |
| As–O | 1.658 | 1 | 0.0014 | 0.0014 | 0.0014 | 0.0015 | 0.0016 | 0.0018 | 91% |
| As–O | 1.661 | 1 | 0.0013 | 0.0013 | 0.0014 | 0.0014 | 0.0016 | 0.0018 | 94% |
| As–O | 1.661 | 1 | 0.0013 | 0.0013 | 0.0014 | 0.0014 | 0.0016 | 0.0018 | 94% |
| As–O | 1.661 | 1 | 0.0013 | 0.0013 | 0.0014 | 0.0014 | 0.0016 | 0.0018 | 94% |
| As–O | 1.661 | 1 | 0.0013 | 0.0013 | 0.0014 | 0.0014 | 0.0016 | 0.0018 | 94% |
| As–O | 1.661 | 1 | 0.0013 | 0.0013 | 0.0014 | 0.0014 | 0.0016 | 0.0018 | 94% |
| As–O | 1.661 | 1 | 0.0013 | 0.0013 | 0.0014 | 0.0014 | 0.0016 | 0.0018 | 94% |
| As–O | 1.661 | 1 | 0.0013 | 0.0013 | 0.0014 | 0.0014 | 0.0016 | 0.0018 | 94% |
| As–O | 1.661 | 1 | 0.0013 | 0.0013 | 0.0014 | 0.0014 | 0.0016 | 0.0018 | 94% |
| Xe–O | 3.804 | 2 | 0.0102 | 0.0262 | 0.0492 | 0.0728 | 0.1084 | 0.1442 | 13% |
| Xe–O | 3.804 | 2 | 0.0102 | 0.0263 | 0.0493 | 0.0728 | 0.1085 | 0.1443 | 13% |
| Xe–O | 3.804 | 2 | 0.0102 | 0.0263 | 0.0494 | 0.0730 | 0.1088 | 0.1447 | 13% |
| Xe–O | 3.804 | 2 | 0.0102 | 0.0262 | 0.0492 | 0.0728 | 0.1084 | 0.1442 | 13% |
| Xe–O | 3.804 | 2 | 0.0102 | 0.0263 | 0.0494 | 0.0730 | 0.1088 | 0.1447 | 13% |
| Xe–O | 3.804 | 2 | 0.0102 | 0.0263 | 0.0493 | 0.0728 | 0.1085 | 0.1443 | 13% |
| Xe–O | 3.804 | 2 | 0.0102 | 0.0263 | 0.0494 | 0.0730 | 0.1088 | 0.1447 | 13% |
| Xe–O | 3.805 | 2 | 0.0102 | 0.0263 | 0.0494 | 0.0730 | 0.1087 | 0.1446 | 13% |
| Xe–O | 3.805 | 2 | 0.0102 | 0.0263 | 0.0494 | 0.0730 | 0.1088 | 0.1447 | 13% |
| Xe–O | 3.805 | 2 | 0.0102 | 0.0263 | 0.0494 | 0.0730 | 0.1087 | 0.1446 | 13% |
| Xe–O | 3.805 | 2 | 0.0102 | 0.0263 | 0.0494 | 0.0730 | 0.1087 | 0.1446 | 13% |
| Xe–O | 3.805 | 2 | 0.0102 | 0.0263 | 0.0493 | 0.0730 | 0.1087 | 0.1446 | 13% |
| Xe–O | 3.822 | 2 | 0.0149 | 0.0495 | 0.0956 | 0.1424 | 0.2129 | 0.2835 | 12% |
| Xe–O | 3.822 | 2 | 0.0148 | 0.0494 | 0.0955 | 0.1421 | 0.2124 | 0.2829 | 12% |
| Xe–O | 3.822 | 2 | 0.0148 | 0.0493 | 0.0954 | 0.1421 | 0.2124 | 0.2828 | 12% |
| Xe–O | 3.822 | 2 | 0.0149 | 0.0494 | 0.0956 | 0.1424 | 0.2128 | 0.2834 | 12% |
| Xe–O | 3.823 | 2 | 0.0148 | 0.0492 | 0.0951 | 0.1415 | 0.2116 | 0.2817 | 12% |
| Xe–O | 3.823 | 2 | 0.0148 | 0.0494 | 0.0956 | 0.1423 | 0.2127 | 0.2832 | 12% |
| Xe–O | 3.823 | 2 | 0.0148 | 0.0493 | 0.0953 | 0.1419 | 0.2122 | 0.2825 | 12% |
| Xe–O | 3.824 | 2 | 0.0149 | 0.0497 | 0.0961 | 0.1430 | 0.2138 | 0.2847 | 12% |
| Xe–O | 3.824 | 2 | 0.0149 | 0.0495 | 0.0958 | 0.1426 | 0.2132 | 0.2839 | 12% |
| Xe–O | 3.824 | 2 | 0.0149 | 0.0495 | 0.0957 | 0.1425 | 0.2130 | 0.2836 | 12% |
| Xe–O | 3.824 | 2 | 0.0149 | 0.0495 | 0.0958 | 0.1426 | 0.2132 | 0.2839 | 12% |
| Xe–O | 3.824 | 2 | 0.0149 | 0.0495 | 0.0956 | 0.1424 | 0.2129 | 0.2835 | 12% |
| Xe–O | 4.288 | 1 | 0.0117 | 0.0292 | 0.0557 | 0.0827 | 0.1234 | 0.1642 | 10% |
| Xe–O | 4.288 | 1 | 0.0117 | 0.0292 | 0.0557 | 0.0827 | 0.1235 | 0.1644 | 10% |
| Xe–O | 4.288 | 1 | 0.0117 | 0.0291 | 0.0556 | 0.0826 | 0.1233 | 0.1641 | 10% |
| Xe–O | 4.288 | 1 | 0.0117 | 0.0292 | 0.0557 | 0.0828 | 0.1235 | 0.1644 | 10% |
| Xe–O | 4.308 | 1 | 0.0147 | 0.0439 | 0.0851 | 0.1269 | 0.1897 | 0.2526 | 9% |
| Xe–O | 4.309 | 1 | 0.0147 | 0.0439 | 0.0851 | 0.1269 | 0.1897 | 0.2526 | 9% |
| Xe–O | 4.310 | 1 | 0.0147 | 0.0438 | 0.0850 | 0.1267 | 0.1895 | 0.2524 | 9% |
| Xe–O | 4.312 | 1 | 0.0147 | 0.0439 | 0.0852 | 0.1271 | 0.1900 | 0.2530 | 9% |
| Al–Xe | 4.523 | 1 | 0.0072 | 0.0222 | 0.0426 | 0.0633 | 0.0945 | 0.1257 | 12% |
| Al–Xe | 4.523 | 1 | 0.0072 | 0.0222 | 0.0426 | 0.0632 | 0.0944 | 0.1256 | 12% |
| Al–Xe | 4.523 | 1 | 0.0072 | 0.0222 | 0.0426 | 0.0633 | 0.0945 | 0.1258 | 12% |
| Al–Xe | 4.523 | 1 | 0.0072 | 0.0222 | 0.0426 | 0.0632 | 0.0944 | 0.1256 | 12% |
| Al–Xe | 4.524 | 2 | 0.0072 | 0.0222 | 0.0427 | 0.0634 | 0.0947 | 0.1261 | 12% |
| Al–Xe | 4.524 | 2 | 0.0072 | 0.0222 | 0.0427 | 0.0634 | 0.0947 | 0.1260 | 12% |
| Al–Xe | 4.524 | 2 | 0.0072 | 0.0222 | 0.0427 | 0.0634 | 0.0947 | 0.1260 | 12% |
| Al–Xe | 4.524 | 2 | 0.0072 | 0.0222 | 0.0427 | 0.0634 | 0.0947 | 0.1260 | 12% |
| Al–Xe | 4.541 | 1 | 0.0119 | 0.0455 | 0.0892 | 0.1332 | 0.1994 | 0.2656 | 10% |
| Al–Xe | 4.541 | 2 | 0.0119 | 0.0456 | 0.0894 | 0.1334 | 0.1997 | 0.2660 | 10% |
| Al–Xe | 4.541 | 2 | 0.0119 | 0.0455 | 0.0893 | 0.1333 | 0.1996 | 0.2659 | 10% |
| Al–Xe | 4.542 | 2 | 0.0119 | 0.0453 | 0.0888 | 0.1327 | 0.1985 | 0.2645 | 10% |
| Al–Xe | 4.542 | 1 | 0.0119 | 0.0457 | 0.0896 | 0.1338 | 0.2002 | 0.2667 | 10% |
| Al–Xe | 4.542 | 1 | 0.0119 | 0.0456 | 0.0895 | 0.1336 | 0.2000 | 0.2664 | 9% |
| Al–Xe | 4.543 | 1 | 0.0120 | 0.0458 | 0.0898 | 0.1341 | 0.2007 | 0.2674 | 10% |
| Al–Xe | 4.543 | 2 | 0.0119 | 0.0455 | 0.0893 | 0.1334 | 0.1996 | 0.2660 | 10% |
| As–Xe | 4.507 | 2 | 0.0065 | 0.0214 | 0.0417 | 0.0622 | 0.0931 | 0.1240 | 13% |
| As–Xe | 4.508 | 2 | 0.0065 | 0.0214 | 0.0417 | 0.0622 | 0.0931 | 0.1241 | 13% |
| As–Xe | 4.508 | 1 | 0.0065 | 0.0214 | 0.0418 | 0.0623 | 0.0933 | 0.1242 | 13% |
| As–Xe | 4.508 | 2 | 0.0065 | 0.0214 | 0.0417 | 0.0622 | 0.0931 | 0.1240 | 13% |
| As–Xe | 4.508 | 1 | 0.0065 | 0.0214 | 0.0417 | 0.0623 | 0.0932 | 0.1242 | 13% |
| As–Xe | 4.508 | 2 | 0.0065 | 0.0214 | 0.0417 | 0.0622 | 0.0931 | 0.1241 | 13% |
| As–Xe | 4.508 | 1 | 0.0065 | 0.0214 | 0.0417 | 0.0623 | 0.0932 | 0.1242 | 13% |
| As–Xe | 4.508 | 1 | 0.0065 | 0.0214 | 0.0417 | 0.0623 | 0.0932 | 0.1242 | 13% |
| As–Xe | 4.525 | 2 | 0.0111 | 0.0444 | 0.0878 | 0.1313 | 0.1968 | 0.2623 | 11% |
| As–Xe | 4.525 | 1 | 0.0111 | 0.0445 | 0.0880 | 0.1317 | 0.1974 | 0.2631 | 11% |
| As–Xe | 4.525 | 1 | 0.0111 | 0.0445 | 0.0880 | 0.1317 | 0.1973 | 0.2629 | 11% |
| As–Xe | 4.526 | 1 | 0.0111 | 0.0443 | 0.0875 | 0.1309 | 0.1961 | 0.2614 | 11% |
| As–Xe | 4.526 | 2 | 0.0111 | 0.0445 | 0.0880 | 0.1317 | 0.1973 | 0.2630 | 11% |
| As–Xe | 4.526 | 2 | 0.0111 | 0.0445 | 0.0880 | 0.1316 | 0.1972 | 0.2628 | 11% |
| As–Xe | 4.527 | 2 | 0.0112 | 0.0447 | 0.0883 | 0.1322 | 0.1981 | 0.2640 | 11% |
| As–Xe | 4.527 | 1 | 0.0111 | 0.0445 | 0.0881 | 0.1318 | 0.1974 | 0.2631 | 11% |
| Xe–Xe | 4.263 | 2 | 0.0120 | 0.0464 | 0.0918 | 0.1375 | 0.2060 | 0.2746 | 64% |
| Xe–Xe | 4.264 | 2 | 0.0120 | 0.0466 | 0.0922 | 0.1381 | 0.2069 | 0.2758 | 64% |
| Xe–Xe | 4.264 | 1 | 0.0120 | 0.0466 | 0.0922 | 0.1381 | 0.2069 | 0.2758 | 64% |
| Xe–Xe | 4.265 | 1 | 0.0120 | 0.0466 | 0.0922 | 0.1381 | 0.2070 | 0.2759 | 64% |
| Xe–Xe | 4.265 | 1 | 0.0121 | 0.0467 | 0.0925 | 0.1386 | 0.2077 | 0.2768 | 64% |
| Xe–Xe | 4.265 | 1 | 0.0121 | 0.0467 | 0.0926 | 0.1386 | 0.2077 | 0.2769 | 64% |
| Xe–Xe | 4.266 | 2 | 0.0121 | 0.0468 | 0.0927 | 0.1388 | 0.2081 | 0.2773 | 64% |
| Xe–Xe | 4.267 | 2 | 0.0121 | 0.0471 | 0.0932 | 0.1396 | 0.2092 | 0.2789 | 64% |
| Xe–Xe | 5.527 | 2 | 0.0497 | 0.2344 | 0.4680 | 0.7017 | 1.0524 | 1.4031 | −13% |
| Xe–Xe | 5.529 | 2 | 0.0297 | 0.1342 | 0.2675 | 0.4009 | 0.6012 | 0.8016 | −8% |
| Xe–Xe | 5.529 | 2 | 0.0296 | 0.1341 | 0.2672 | 0.4005 | 0.6006 | 0.8007 | −8% |
| Xe–Xe | 5.530 | 1 | 0.0505 | 0.2383 | 0.4757 | 0.7132 | 1.0697 | 1.4262 | −14% |
| Xe–Xe | 5.530 | 1 | 0.0296 | 0.1340 | 0.2671 | 0.4004 | 0.6004 | 0.8005 | −8% |
| Xe–Xe | 5.530 | 1 | 0.0297 | 0.1345 | 0.2680 | 0.4018 | 0.6025 | 0.8032 | −8% |
| Xe–Xe | 5.530 | 1 | 0.0500 | 0.2357 | 0.4706 | 0.7056 | 1.0582 | 1.4108 | −14% |
| Xe–Xe | 5.530 | 1 | 0.0297 | 0.1342 | 0.2674 | 0.4009 | 0.6012 | 0.8015 | −8% |
| Xe–Xe | 5.530 | 1 | 0.0296 | 0.1337 | 0.2665 | 0.3994 | 0.5990 | 0.7986 | −8% |
| Xe–Xe | 5.530 | 4 | 0.0139 | 0.0554 | 0.1098 | 0.1644 | 0.2465 | 0.3285 | −1% |
| Xe–Xe | 5.530 | 1 | 0.0139 | 0.0553 | 0.1097 | 0.1644 | 0.2464 | 0.3284 | −1% |
| Xe–Xe | 5.530 | 1 | 0.0139 | 0.0553 | 0.1097 | 0.1644 | 0.2464 | 0.3284 | −1% |
| Xe–Xe | 5.531 | 2 | 0.0297 | 0.1341 | 0.2673 | 0.4007 | 0.6009 | 0.8012 | −8% |
| Xe–Xe | 5.532 | 2 | 0.0296 | 0.1340 | 0.2671 | 0.4004 | 0.6005 | 0.8005 | −8% |
| Xe–Xe | 5.533 | 2 | 0.0497 | 0.2341 | 0.4673 | 0.7007 | 1.0509 | 1.4011 | −13% |
| Xe–Xe | 5.654 | 1 | 0.0175 | 0.0740 | 0.1471 | 0.2204 | 0.3304 | 0.4404 | −24% |
| Xe–Xe | 5.656 | 1 | 0.0175 | 0.0740 | 0.1471 | 0.2203 | 0.3303 | 0.4403 | −24% |

Where a shell is narrow, a measurement sees its thermal σ² and the static variance of its lengths added together. By kind, and split at any gap of over 0.2 Å, these are:

| Pair | Contacts in the primitive cell | Mean length (Å) | Static variance (Å²) | Thermal σ² at 20 K (Å²) | At 300 K | Range of lengths (Å) | Range of σ² at 300 K |
| --- | --- | --- | --- | --- | --- | --- | --- |
| O–O | 4 | 1.208 | 0.0000 | 0.0013 | 0.0013 | 1.208 to 1.208 | 0.0013 to 0.0013 |
| Al–O | 32 | 1.737 | 0.0000 | 0.0021 | 0.0024 | 1.731 to 1.739 | 0.0023 to 0.0024 |
| As–O | 32 | 1.659 | 0.0000 | 0.0014 | 0.0015 | 1.658 to 1.661 | 0.0014 to 0.0015 |
| Xe–O from 3.80 Å | 48 | 3.814 | 0.0001 | 0.0125 | 0.1076 | 3.804 to 3.824 | 0.0728 to 0.1430 |
| Xe–O from 4.29 Å | 8 | 4.299 | 0.0001 | 0.0132 | 0.1048 | 4.288 to 4.312 | 0.0826 to 0.1271 |
| Al–Xe | 24 | 4.533 | 0.0001 | 0.0096 | 0.0984 | 4.523 to 4.543 | 0.0632 to 0.1341 |
| As–Xe | 24 | 4.517 | 0.0001 | 0.0088 | 0.0969 | 4.507 to 4.527 | 0.0622 to 0.1322 |
| Xe–Xe from 4.26 Å | 12 | 4.265 | 0.0000 | 0.0120 | 0.1384 | 4.263 to 4.267 | 0.1375 to 0.1396 |
| Xe–Xe from 5.53 Å | 26 | 5.540 | 0.0011 | 0.0297 | 0.4022 | 5.527 to 5.656 | 0.1644 to 0.7132 |

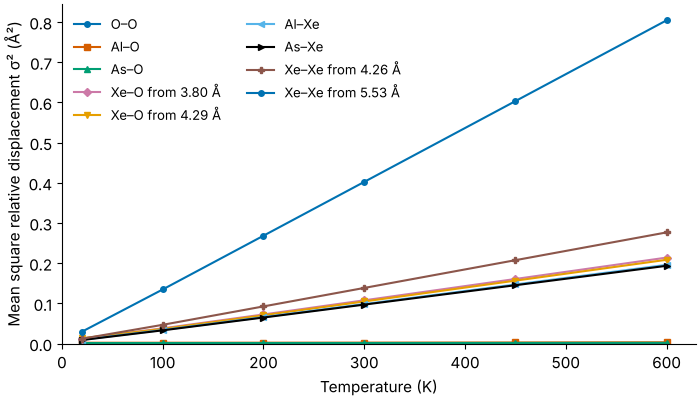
The mean σ² of each kind of near contact in S16. A stiff bond has a small value that rises slowly.

### Pair distribution

Every pair within 13.5 Å adds a Gaussian of variance σ² at its distance. With ρᵢⱼ(r) the pairs of two elements per Å and per atom, each counted from both of its atoms, ρ the atoms per Å³ and w an element's weight, G(r) = Σ wᵢ·wⱼ·ρᵢⱼ(r)/(⟨w⟩²·r) − 4πr·ρ. Here ρ = 1/20.912. For X-rays w is taken as the atomic number, and for neutrons it is the natural element's scattering length in pymatgen's table. At 300 K, in 1/Å²:

| r (Å) | X-rays | neutrons |
| --- | --- | --- |
| 1.20 | −0.49 | 0.52 |
| 1.30 | −0.77 | −0.73 |
| 1.40 | −0.84 | −0.84 |
| 1.50 | −0.90 | −0.90 |
| 1.60 | 0.80 | 1.63 |
| 1.70 | 3.15 | 5.68 |
| 1.80 | −0.40 | 0.24 |
| 1.90 | −1.14 | −1.13 |
| 2.00 | −1.20 | −1.20 |
| 2.10 | −1.26 | −1.26 |
| 2.20 | −1.32 | −1.32 |
| 2.30 | −1.38 | −1.38 |
| 2.40 | −1.44 | −1.44 |
| 2.50 | −1.48 | −1.41 |
| 2.60 | −1.30 | −0.19 |
| 2.70 | −0.81 | 2.69 |
| 2.80 | −0.88 | 2.53 |
| 2.90 | −1.16 | 1.14 |
| 3.00 | −1.30 | 0.21 |
| 3.10 | −0.50 | 0.79 |
| 3.20 | 1.13 | 2.03 |
| 3.30 | −0.20 | 1.35 |
| 3.40 | 0.25 | 1.36 |
| 3.50 | −0.24 | 0.85 |
| 3.60 | −0.04 | 0.74 |
| 3.70 | 0.01 | 0.43 |
| 3.80 | −0.06 | 0.04 |
| 3.90 | −0.04 | −0.18 |
| 4.00 | 0.13 | −0.25 |
| 4.10 | 0.70 | 0.22 |
| 4.20 | 1.99 | 1.73 |
| 4.30 | 2.66 | 2.21 |
| 4.40 | 1.66 | 0.37 |
| 4.50 | 0.87 | −0.75 |
| 4.60 | 1.35 | −0.12 |
| 4.70 | 1.40 | 0.67 |
| 4.80 | 0.05 | 0.53 |
| 4.90 | −0.81 | −0.07 |
| 5.00 | −1.19 | −0.79 |
| 5.10 | −1.34 | −1.16 |
| 5.20 | −1.25 | −0.89 |
| 5.30 | −0.97 | −0.22 |
| 5.40 | 0.07 | 0.77 |
| 5.50 | 2.00 | 2.19 |
| 5.60 | 2.09 | 2.65 |
| 5.70 | 1.51 | 2.86 |
| 5.80 | 1.38 | 2.91 |
| 5.90 | 0.40 | 1.54 |
| 6.00 | −0.84 | −0.12 |
| 6.10 | −1.59 | −0.98 |
| 6.20 | −1.78 | −1.19 |
| 6.30 | −1.36 | −0.99 |
| 6.40 | −0.47 | −0.49 |
| 6.50 | −0.16 | −0.31 |
| 6.60 | −0.86 | −0.80 |
| 6.70 | −1.30 | −1.33 |
| 6.80 | −0.91 | −1.16 |
| 6.90 | 0.18 | 0.06 |
| 7.00 | 1.05 | 1.13 |
| 7.10 | 1.37 | 1.40 |
| 7.20 | 1.57 | 1.60 |
| 7.30 | 1.22 | 1.41 |
| 7.40 | 0.42 | 0.66 |
| 7.50 | −0.19 | −0.14 |
| 7.60 | −0.58 | −0.73 |
| 7.70 | −0.86 | −1.14 |
| 7.80 | −0.97 | −1.28 |
| 7.90 | −0.72 | −0.83 |
| 8.00 | −0.37 | −0.17 |

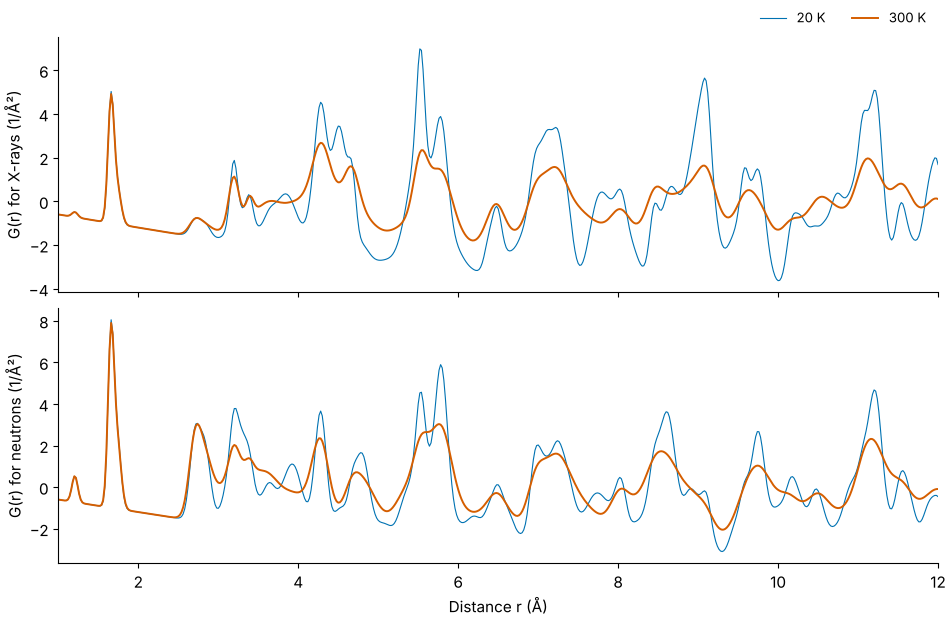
The reduced pair distribution function of S16 at 20 and 300 K, weighted for X-rays and for neutrons. The peaks' widths come from harmonic vibration alone, with no instrument's blur.

### Kinetic energies and isotopes

An atom's kinetic energy K is half of its share of every mode's energy, and its mean force constant is its mass times its mean square angular frequency. K exceeds the classical 3kT/2 by an amount that, when hot, goes as the force constant over the mass, so among one element's sites the stiffest draws the heavy isotopes most. Modes too soft to count elsewhere are given their classical energy here. For a nominal isotope one unit heavier than the element's mean mass m, whether or not it has one, ln β = (K/kT − 3/2)/(m + 1), to first order in the mass. For the first site below at 300 K that is (59.857/25.852 − 1.5)/(16.00 + 1) = 47.97×10⁻³. Between two phases at equilibrium the difference of their 1000 ln β is the vibrational part of the fractionation, per thousand. In the heaviest elements the nucleus's size matters more.

| Element | Atoms | Nearest neighbour (Å) | K at 20 K (meV) | K at 300 K | K at 600 K | Force constant (N/m) | 1000 ln β at 300 K | At 600 K |
| --- | --- | --- | --- | --- | --- | --- | --- | --- |
| O | 1 | 1.661 | 43.732 | 59.857 | 90.299 | 353 | 47.97 | 14.50 |
| O | 1 | 1.208 | 32.815 | 57.583 | 90.638 | 402 | 42.79 | 14.88 |
| O | 1 | 1.661 | 43.734 | 59.860 | 90.302 | 353 | 47.97 | 14.50 |
| O | 2 | 1.658 | 47.231 | 61.030 | 90.746 | 361 | 50.64 | 15.01 |
| O | 1 | 1.658 | 47.258 | 61.047 | 90.757 | 362 | 50.67 | 15.02 |
| O | 2 | 1.658 | 47.230 | 61.029 | 90.745 | 361 | 50.63 | 15.01 |
| O | 1 | 1.658 | 47.257 | 61.045 | 90.756 | 362 | 50.67 | 15.02 |
| O | 1 | 1.208 | 32.815 | 57.583 | 90.638 | 402 | 42.79 | 14.88 |
| O | 1 | 1.661 | 43.718 | 59.847 | 90.293 | 353 | 47.94 | 14.49 |
| O | 1 | 1.208 | 32.819 | 57.585 | 90.640 | 402 | 42.80 | 14.89 |
| O | 1 | 1.661 | 43.720 | 59.850 | 90.295 | 353 | 47.95 | 14.49 |
| O | 2 | 1.658 | 47.225 | 61.003 | 90.724 | 361 | 50.57 | 14.98 |
| O | 1 | 1.658 | 47.251 | 61.019 | 90.734 | 361 | 50.61 | 14.99 |
| O | 2 | 1.658 | 47.225 | 61.003 | 90.724 | 361 | 50.57 | 14.98 |
| O | 1 | 1.658 | 47.252 | 61.020 | 90.735 | 361 | 50.61 | 14.99 |
| O | 1 | 1.208 | 32.820 | 57.586 | 90.640 | 402 | 42.80 | 14.89 |
| O | 1 | 1.661 | 43.732 | 59.858 | 90.300 | 353 | 47.97 | 14.50 |
| O | 1 | 1.208 | 32.816 | 57.583 | 90.638 | 402 | 42.79 | 14.88 |
| O | 1 | 1.661 | 43.734 | 59.860 | 90.302 | 353 | 47.97 | 14.50 |
| O | 2 | 1.658 | 47.230 | 61.030 | 90.745 | 361 | 50.63 | 15.01 |
| O | 1 | 1.658 | 47.258 | 61.047 | 90.757 | 362 | 50.67 | 15.02 |
| O | 2 | 1.658 | 47.230 | 61.029 | 90.745 | 361 | 50.63 | 15.01 |
| O | 1 | 1.658 | 47.257 | 61.046 | 90.756 | 362 | 50.67 | 15.02 |
| O | 1 | 1.208 | 32.814 | 57.582 | 90.638 | 402 | 42.79 | 14.88 |
| O | 1 | 1.661 | 43.718 | 59.847 | 90.293 | 353 | 47.94 | 14.49 |
| O | 1 | 1.208 | 32.819 | 57.586 | 90.640 | 402 | 42.80 | 14.89 |
| O | 1 | 1.661 | 43.719 | 59.849 | 90.295 | 353 | 47.95 | 14.49 |
| O | 2 | 1.658 | 47.225 | 61.003 | 90.724 | 361 | 50.57 | 14.98 |
| O | 1 | 1.658 | 47.251 | 61.019 | 90.734 | 361 | 50.61 | 14.99 |
| O | 2 | 1.658 | 47.225 | 61.003 | 90.724 | 361 | 50.57 | 14.98 |
| O | 1 | 1.658 | 47.251 | 61.019 | 90.735 | 361 | 50.61 | 14.99 |
| O | 1 | 1.208 | 32.820 | 57.586 | 90.640 | 402 | 42.80 | 14.89 |
| Al | 1 | 1.732 | 45.197 | 57.190 | 87.820 | 460 | 25.45 | 7.09 |
| Al | 1 | 1.732 | 45.194 | 57.188 | 87.819 | 459 | 25.45 | 7.09 |
| Al | 1 | 1.731 | 45.186 | 57.179 | 87.813 | 459 | 25.44 | 7.09 |
| Al | 1 | 1.731 | 45.183 | 57.177 | 87.812 | 459 | 25.44 | 7.09 |
| Al | 1 | 1.732 | 45.196 | 57.190 | 87.820 | 460 | 25.45 | 7.09 |
| Al | 1 | 1.732 | 45.194 | 57.188 | 87.819 | 459 | 25.45 | 7.09 |
| Al | 1 | 1.731 | 45.186 | 57.179 | 87.813 | 459 | 25.44 | 7.09 |
| Al | 1 | 1.731 | 45.184 | 57.178 | 87.812 | 459 | 25.44 | 7.09 |
| As | 1 | 1.658 | 33.194 | 51.774 | 84.974 | 934 | 6.62 | 1.89 |
| As | 1 | 1.658 | 33.195 | 51.775 | 84.975 | 934 | 6.62 | 1.89 |
| As | 1 | 1.658 | 33.182 | 51.760 | 84.965 | 933 | 6.61 | 1.89 |
| As | 1 | 1.658 | 33.182 | 51.761 | 84.965 | 933 | 6.61 | 1.89 |
| As | 1 | 1.658 | 33.194 | 51.774 | 84.974 | 934 | 6.62 | 1.89 |
| As | 1 | 1.658 | 33.194 | 51.774 | 84.975 | 934 | 6.62 | 1.89 |
| As | 1 | 1.658 | 33.181 | 51.760 | 84.965 | 933 | 6.61 | 1.89 |
| As | 1 | 1.658 | 33.182 | 51.760 | 84.965 | 933 | 6.61 | 1.89 |
| Xe | 1 | 4.264 | 3.196 | 38.822 | 77.578 | 5 | 0.01 | 0.00 |
| Xe | 1 | 3.822 | 3.340 | 38.833 | 77.583 | 6 | 0.02 | 0.00 |
| Xe | 1 | 3.824 | 3.334 | 38.832 | 77.583 | 6 | 0.02 | 0.00 |
| Xe | 1 | 4.263 | 3.197 | 38.822 | 77.578 | 5 | 0.01 | 0.00 |
| Xe | 1 | 3.822 | 3.338 | 38.833 | 77.583 | 6 | 0.02 | 0.00 |
| Xe | 1 | 3.823 | 3.336 | 38.833 | 77.583 | 6 | 0.02 | 0.00 |
| Xe | 1 | 3.804 | 3.552 | 38.849 | 77.592 | 7 | 0.02 | 0.01 |
| Xe | 1 | 3.804 | 3.553 | 38.849 | 77.592 | 7 | 0.02 | 0.01 |

## Limits

As a test, six supercells were drawn from the harmonic phonons' own distribution of displacements, with zero-point motion. This is the rms force that the harmonic constants miss in them, as a share of the whole, at the first of 100, 300 and 600 K where it passes 40%. The test's supercell is smaller than the phonons', and has harmonic constants of its own. A large share need not shift an element's mean frequency much.

| T (K) | All atoms of S16 | O | Al | As | Xe |
| --- | --- | --- | --- | --- | --- |
| 100 | 33% | 38% | 20% | 17% | 43% |
| 300 | 52% | 60% | 24% | 21% | 75% |

The motion is harmonic, so the peaks are symmetric. These values have no error bar of their own. With the force constants interpolated between the supercell's own wave vectors, S16 has imaginary modes down to 0.23i THz, which are left out of any sum that meets them. At q = (0, 0, 1/2) in the conventional cell's reciprocal axes, interpolation gives 0.23i THz, and a supercell that holds that wave vector gives 0.19 THz. So that mode is an artefact of the interpolation. The potential has no spins, so magnetic order, its heat capacity and its coupling to the lattice are left out. In S16 52% of the rms force at 300 K isn't harmonic, so its values at that temperature and above are rough. For Xe in S16 43% of the rms force isn't harmonic at 100 K, so that element's motion is rough from there. No separate long-range electric term is added to the phonons, so the splitting of longitudinal from transverse optical modes is missing at Γ and rough near it. A shell ends at the widest gap in its distances that begins within 1.35 times the shortest. For loose contacts a small change of structure can move that end far, so their counts and means can't be compared between polymorphs. The Xe–O contacts stop at 4.312 Å, and the next is at 5.421 Å. The Al–Xe contacts stop at 4.543 Å, and the next is at 6.060 Å. The As–Xe contacts stop at 4.527 Å, and the next is at 6.033 Å. The Xe–Xe contacts stop at 5.656 Å, and the next is at 6.981 Å.
